# The electronic structure of CsAlSnAs2, state by state (part 2 of 2)

The nominal charges in CsAlSnAs2 are Cs +1, Al +3, Sn +2 and As -3. A search with a learned interatomic potential found its low states, of which a few were chosen to stand for the rest. The states were relaxed in DFT (VASP 6.6.1, r²SCAN+rVV10, PAW, a cutoff of 600 eV, no spin-orbit coupling and no U), keeping their symmetry. They were picked by the potential's energies, as the lowest states of the close polymorphs and of some unlike ones, with samples of the orderings, so some low states are left out. The relaxations used a coarser k-mesh than the final energies and bands. A structure is given by its space group, its conventional cell in Å and degrees, and one atom of each site, with its Wyckoff position and fractional coordinates. Wave vectors and meshes refer to the primitive cell that was calculated, which isn't always the one printed. An atom's neighbours are those within 1.2 times the distance of its nearest, with each distance scaled by the two atoms' covalent radii, and any within the sum of those radii.

F2-18, an ordering of polymorph F2, has 40 atoms in the cell that was calculated.
Its relaxation, from the learned potential's structure, with the volume in Å³/atom, the pressure in GPa, the largest force in eV/Å and the energy in meV/atom above the last step's:
30.179 +0.70 0.140 +2.16
30.786 0.00 0.140 +1.24
30.659 0.00 0.033 0.00
Relaxed:
P1; a 8.181, b 11.033, c 14.178, α 93.2, β 106.3, γ 90.0
Cs 0.190 0.063 0.639
Cs 0.807 0.924 0.356
Cs 0.924 0.656 0.095
Cs 0.076 0.343 0.908
Cs 0.692 0.062 0.641
Cs 0.305 0.932 0.356
Cs 0.428 0.650 0.098
Cs 0.575 0.343 0.909
Al 0.085 0.953 0.919
Al 0.856 0.310 0.458
Al 0.147 0.683 0.539
Al 0.988 0.278 0.223
Al 0.584 0.953 0.920
Al 0.413 0.047 0.078
Al 0.296 0.525 0.339
Al 0.639 0.683 0.539
Sn 0.924 0.074 0.096
Sn 0.196 0.488 0.648
Sn 0.802 0.509 0.355
Sn 0.017 0.750 0.791
Sn 0.697 0.487 0.647
Sn 0.351 0.334 0.452
Sn 0.518 0.749 0.793
Sn 0.481 0.250 0.206
As 0.944 0.333 0.641
As 0.061 0.657 0.359
As 0.324 0.077 0.898
As 0.671 0.920 0.099
As 0.283 0.600 0.827
As 0.721 0.397 0.176
As 0.922 0.789 0.599
As 0.066 0.199 0.391
As 0.446 0.333 0.648
As 0.549 0.658 0.359
As 0.823 0.077 0.897
As 0.177 0.918 0.098
As 0.785 0.599 0.826
As 0.214 0.399 0.182
As 0.424 0.793 0.601
As 0.581 0.196 0.398
Cs has 6 As at 3.48–3.77 Å; Al has 3 As at 2.45–2.49 Å; Sn has 3 As at 2.65–2.70 Å.
By those neighbours, the Cs polyhedra share edges with one another and form sheets; the Al polyhedra share corners and edges with one another and form chains; the Sn polyhedra share corners with one another and form isolated groups and chains. All the bonds between cations and anions together form a three-dimensional network.

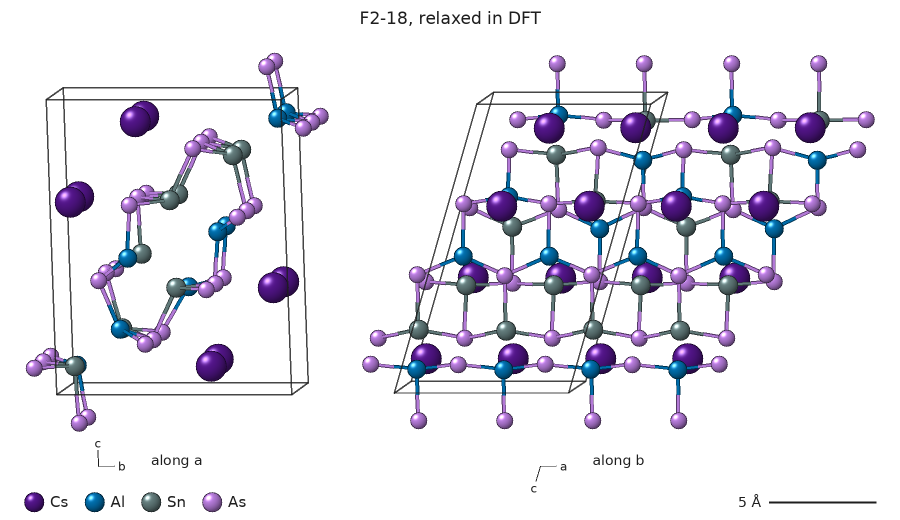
F2-18, relaxed in DFT, seen along a (left) and along b (right), with its conventional cell outlined. The bonds of Cs are left out.

Volume 30.66 Å³/atom. Energy +9.7 meV/atom above DFT's lowest, where the learned potential had +5.6 above its own lowest of these.
On the final k-mesh, 3×2×2, the largest force is 0.073 eV/Å.
The gap is 1.03 eV, and direct.
The valence top lies at k = (0.000, 0.500, 0.500) in the calculated cell's axes, and is, by the weights at the k-mesh's own edge, 66% As p, 20% Sn p and 4% Sn s. Its inverse masses along x, y and z are 0.73, 1.81 and 2.53 per electron mass.
The conduction bottom lies at k = (0.000, 0.500, 0.500) in the calculated cell's axes, and is, by the weights at the k-mesh's own edge, 28% As s, 23% Sn p, 11% As p, 8% Sn s and 7% Al s. Its inverse masses along x, y and z are 5.96, 2.71 and 2.24 per electron mass.
The relaxation and the bands in r²SCAN+rVV10 took 2256 s on 60 CPU cores (Intel(R) Xeon(R) Processor).
In our DFT code, on that code's own k-mesh, r²SCAN without rVV10 gives a gap of 1.07 eV and the hybrid with 12.5% exact exchange 1.57 eV. That share is 1/ε∞, with ε∞ = 8.02 from r²SCAN's linear response for F1-1, since this one's own ε∞ wasn't calculated. Adding the shift gives 1.53 eV.
The density of states per eV and atom, smeared by 0.1 eV, against the energy in eV from the valence top. An orbital's share counts only what lies in the atoms' spheres. Energies with no states are left out. Columns: total, As p, Sn s, Sn p, Cs d.
-7.6: 0.13 0.01 0.04 0.00 0.00
-7.4: 0.37 0.03 0.11 0.00 0.00
-7.2: 0.41 0.04 0.11 0.00 0.00
-7.0: 0.28 0.02 0.07 0.00 0.00
-6.8: 0.22 0.02 0.06 0.00 0.00
-6.6: 0.20 0.02 0.05 0.00 0.00
-6.4: 0.17 0.01 0.04 0.00 0.00
-6.2: 0.19 0.02 0.04 0.00 0.00
-6.0: 0.04 0.00 0.01 0.00 0.00
-5.6: 0.03 0.01 0.00 0.00 0.00
-5.4: 0.16 0.04 0.00 0.01 0.00
-5.2: 0.24 0.05 0.00 0.01 0.00
-5.0: 0.33 0.07 0.00 0.02 0.00
-4.8: 0.38 0.09 0.01 0.02 0.00
-4.6: 0.14 0.03 0.00 0.01 0.00
-4.4: 0.21 0.05 0.00 0.01 0.00
-4.2: 0.22 0.05 0.00 0.01 0.00
-4.0: 0.15 0.04 0.00 0.01 0.00
-3.8: 0.27 0.07 0.00 0.02 0.00
-3.6: 0.33 0.09 0.00 0.04 0.00
-3.4: 0.39 0.11 0.00 0.05 0.00
-3.2: 0.60 0.18 0.00 0.07 0.00
-3.0: 0.61 0.18 0.00 0.07 0.00
-2.8: 0.43 0.14 0.00 0.05 0.00
-2.6: 0.58 0.19 0.00 0.06 0.00
-2.4: 0.71 0.25 0.01 0.07 0.00
-2.2: 0.76 0.28 0.00 0.07 0.00
-2.0: 0.72 0.27 0.00 0.06 0.00
-1.8: 0.74 0.30 0.00 0.05 0.01
-1.6: 0.74 0.31 0.00 0.04 0.01
-1.4: 0.76 0.31 0.00 0.05 0.01
-1.2: 0.74 0.30 0.00 0.06 0.01
-1.0: 0.56 0.23 0.00 0.04 0.00
-0.8: 0.49 0.20 0.01 0.04 0.00
-0.6: 0.26 0.09 0.01 0.03 0.00
-0.4: 0.28 0.10 0.01 0.03 0.00
-0.2: 0.12 0.05 0.00 0.01 0.00
0.0: 0.03 0.01 0.00 0.00 0.00
1.0: 0.02 0.00 0.00 0.00 0.00
1.2: 0.08 0.01 0.00 0.01 0.00
1.4: 0.16 0.02 0.01 0.01 0.00
1.6: 0.38 0.04 0.02 0.03 0.01
1.8: 0.54 0.07 0.03 0.04 0.02
2.0: 0.58 0.07 0.03 0.04 0.02
2.2: 0.64 0.09 0.03 0.04 0.03
2.4: 0.72 0.09 0.03 0.04 0.04
2.6: 0.69 0.08 0.02 0.05 0.04
2.8: 0.75 0.08 0.01 0.05 0.05
3.0: 0.79 0.08 0.01 0.06 0.06
3.2: 0.79 0.08 0.01 0.06 0.06
3.4: 0.75 0.07 0.01 0.06 0.07
3.6: 0.79 0.07 0.00 0.07 0.07
3.8: 0.77 0.07 0.00 0.07 0.07
4.0: 0.75 0.06 0.00 0.07 0.07
4.2: 0.64 0.05 0.00 0.06 0.06
4.4: 0.71 0.05 0.00 0.06 0.08

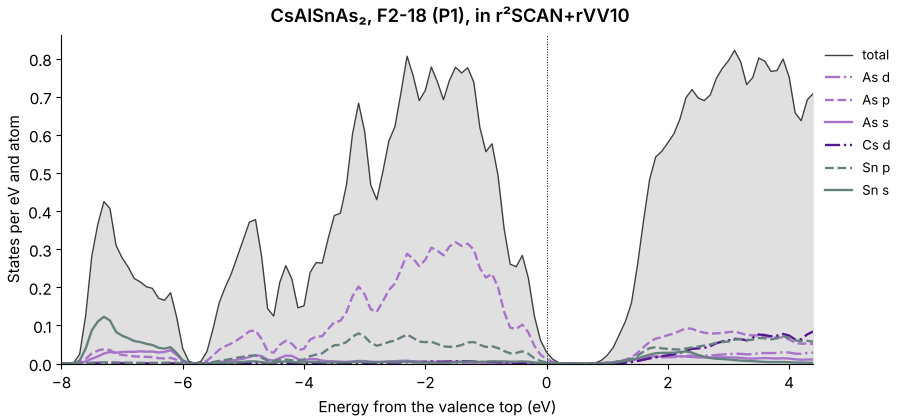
Density of states of F2-18, smeared by 0.1 eV. The gap on the k-mesh is 1.03 eV. The valence top has most weight on As p, and the conduction bottom on As s. No bands along a path were calculated for this cell of 40 atoms.

F2-38, an ordering of polymorph F2, has 40 atoms in the cell that was calculated.
Relaxed:
P1; a 8.186, b 11.015, c 14.157, α 92.9, β 106.1, γ 90.1
Cs 0.192 0.058 0.641
Cs 0.811 0.921 0.361
Cs 0.928 0.664 0.097
Cs 0.073 0.354 0.911
Cs 0.692 0.058 0.641
Cs 0.311 0.921 0.361
Cs 0.428 0.664 0.097
Cs 0.573 0.354 0.911
Al 0.915 0.057 0.080
Al 0.799 0.528 0.343
Al 0.145 0.682 0.542
Al 0.010 0.723 0.779
Al 0.415 0.057 0.080
Al 0.299 0.528 0.342
Al 0.646 0.682 0.542
Al 0.510 0.723 0.779
Sn 0.076 0.931 0.904
Sn 0.199 0.487 0.653
Sn 0.854 0.334 0.455
Sn 0.983 0.259 0.207
Sn 0.576 0.930 0.904
Sn 0.700 0.487 0.653
Sn 0.354 0.335 0.455
Sn 0.483 0.259 0.207
As 0.948 0.330 0.650
As 0.059 0.653 0.362
As 0.324 0.088 0.900
As 0.676 0.932 0.103
As 0.283 0.609 0.829
As 0.722 0.410 0.182
As 0.927 0.787 0.607
As 0.076 0.192 0.395
As 0.448 0.331 0.650
As 0.559 0.653 0.362
As 0.823 0.088 0.900
As 0.176 0.932 0.103
As 0.784 0.609 0.829
As 0.222 0.410 0.182
As 0.427 0.787 0.607
As 0.575 0.192 0.395
Cs has 6 As at 3.52–3.73 Å; Al has 3 As at 2.45–2.51 Å; Sn has 3 As at 2.66–2.71 Å.
By those neighbours, the Cs polyhedra share edges with one another and form sheets; the Al polyhedra share corners with one another and form chains; the Sn polyhedra share corners with one another and form chains. All the bonds between cations and anions together form a three-dimensional network.
Volume 30.62 Å³/atom. Energy +13.1 meV/atom above DFT's lowest, where the learned potential had +8.2 above its own lowest of these.
On the final k-mesh, 3×2×2, the largest force is 0.040 eV/Å.
The gap is 0.91 eV, and direct.
The valence top lies at k = (0.000, 0.500, 0.500) in the calculated cell's axes, and is, by the weights at the k-mesh's own edge, 65% As p, 20% Sn p, 3% Sn s and 3% Cs p. Its inverse masses along x, y and z are 0.65, 1.76 and 1.88 per electron mass.
The conduction bottom lies at k = (0.000, 0.500, 0.500) in the calculated cell's axes, and is, by the weights at the k-mesh's own edge, 26% Sn p, 25% As s, 13% As p, 11% Sn s and 5% Cs s. Its inverse masses along x, y and z are 6.46, 2.65 and 2.54 per electron mass.
The relaxation and the bands in r²SCAN+rVV10 took 2548 s on 60 CPU cores (Intel(R) Xeon(R) Processor).
In our DFT code, on that code's own k-mesh, r²SCAN without rVV10 gives a gap of 0.95 eV and the hybrid with 12.5% exact exchange 1.45 eV. That share is 1/ε∞, with ε∞ = 8.02 from r²SCAN's linear response for F1-1, since this one's own ε∞ wasn't calculated. Adding the shift gives 1.41 eV.

F2-5, an ordering of polymorph F2, has 40 atoms in the cell that was calculated.
Its relaxation, from the learned potential's structure, with the volume in Å³/atom, the pressure in GPa, the largest force in eV/Å and the energy in meV/atom above the last step's:
30.207 +0.70 0.119 +2.15
30.815 +0.05 0.121 +1.22
30.702 -0.01 0.031 0.00
Relaxed:
P-1; a 8.181, b 11.050, c 14.164, α 93.5, β 106.1, γ 90.0
Cs 2i 0.560 0.434 0.360
Cs 2i 0.824 0.838 0.907
Cs 2i 0.059 0.426 0.360
Cs 2i 0.323 0.839 0.907
Al 2i 0.164 0.548 0.077
Al 2i 0.547 0.027 0.337
Al 2i 0.663 0.549 0.078
Al 2i 0.892 0.185 0.542
Sn 2i 0.402 0.161 0.548
Sn 2i 0.231 0.754 0.203
Sn 2i 0.051 0.010 0.352
Sn 2i 0.731 0.753 0.204
As 2i 0.309 0.159 0.354
As 2i 0.426 0.426 0.102
As 2i 0.470 0.906 0.178
As 2i 0.318 0.699 0.393
As 2i 0.801 0.160 0.360
As 2i 0.926 0.428 0.103
As 2i 0.966 0.903 0.171
As 2i 0.830 0.703 0.396
Cs has 6 As at 3.49–3.75 Å; Al has 3 As at 2.47–2.50 Å; Sn has 3 As at 2.64–2.70 Å.
By those neighbours, the Cs polyhedra share edges with one another and form sheets; the Al polyhedra share corners and edges with one another and form isolated groups and chains; the Sn polyhedra share corners with one another and form chains. All the bonds between cations and anions together form a three-dimensional network.

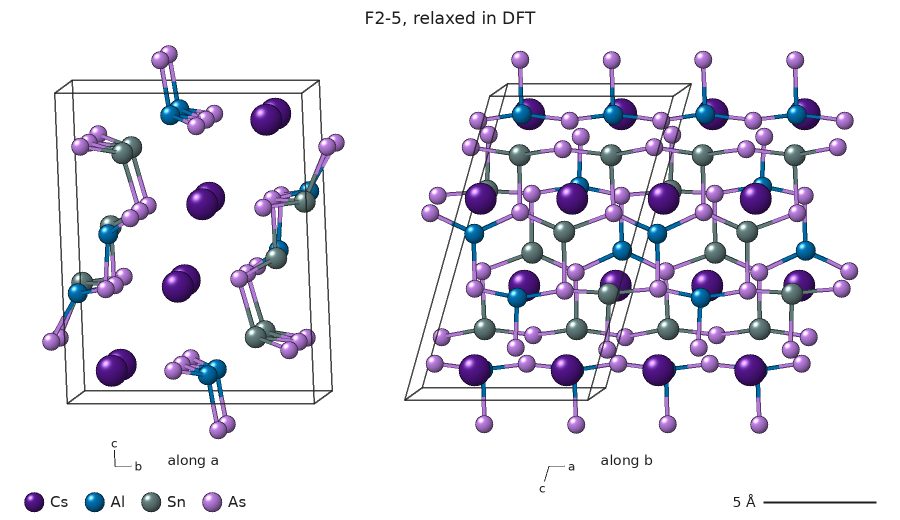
F2-5, relaxed in DFT, seen along a (left) and along b (right), with its conventional cell outlined. The bonds of Cs are left out.

Volume 30.70 Å³/atom. Energy +7.1 meV/atom above DFT's lowest, where the learned potential had +3.6 above its own lowest of these.
On the final k-mesh, 3×2×2, the largest force is 0.077 eV/Å.
The gap is 1.08 eV, and direct.
The valence top lies at k = (0.000, 0.500, 0.500) in the calculated cell's axes, and is, by the weights at the k-mesh's own edge, 65% As p, 21% Sn p and 4% Sn s. Its inverse masses along x, y and z are 0.88, 1.98 and 2.87 per electron mass.
The conduction bottom lies at k = (0.000, 0.500, 0.500) in the calculated cell's axes, and is, by the weights at the k-mesh's own edge, 31% As s, 25% Sn p, 9% As p, 8% Sn s and 7% Al s. Its inverse masses along x, y and z are 6.02, 2.57 and 2.94 per electron mass.
The relaxation and the bands in r²SCAN+rVV10 took 1895 s on 60 CPU cores (AMD EPYC).
In our DFT code, on that code's own k-mesh, r²SCAN without rVV10 gives a gap of 1.12 eV and the hybrid with 12.5% exact exchange 1.62 eV. That share is 1/ε∞, with ε∞ = 8.02 from r²SCAN's linear response for F1-1, since this one's own ε∞ wasn't calculated. Adding the shift gives 1.58 eV.
The density of states per eV and atom, smeared by 0.1 eV, against the energy in eV from the valence top. An orbital's share counts only what lies in the atoms' spheres. Energies with no states are left out. Columns: total, Al s, As p, Sn s, Sn p, Cs d.
-7.6: 0.09 0.00 0.01 0.03 0.00 0.00
-7.4: 0.56 0.02 0.05 0.17 0.00 0.00
-7.2: 0.39 0.01 0.03 0.11 0.00 0.00
-7.0: 0.14 0.00 0.01 0.04 0.00 0.00
-6.8: 0.17 0.00 0.02 0.04 0.00 0.00
-6.6: 0.19 0.00 0.02 0.05 0.00 0.00
-6.4: 0.28 0.00 0.03 0.06 0.00 0.00
-6.2: 0.17 0.00 0.02 0.04 0.00 0.00
-6.0: 0.01 0.00 0.00 0.00 0.00 0.00
-5.6: 0.01 0.00 0.00 0.00 0.00 0.00
-5.4: 0.15 0.02 0.03 0.00 0.01 0.00
-5.2: 0.38 0.05 0.08 0.01 0.02 0.00
-5.0: 0.34 0.05 0.08 0.01 0.02 0.00
-4.8: 0.25 0.03 0.06 0.00 0.01 0.00
-4.6: 0.13 0.02 0.03 0.00 0.01 0.00
-4.4: 0.15 0.02 0.03 0.00 0.01 0.00
-4.2: 0.28 0.03 0.07 0.00 0.01 0.00
-4.0: 0.27 0.02 0.07 0.01 0.02 0.00
-3.8: 0.22 0.01 0.06 0.00 0.02 0.00
-3.6: 0.34 0.00 0.09 0.00 0.04 0.00
-3.4: 0.31 0.00 0.09 0.00 0.04 0.00
-3.2: 0.65 0.01 0.19 0.00 0.08 0.00
-3.0: 0.60 0.01 0.18 0.00 0.07 0.00
-2.8: 0.46 0.00 0.14 0.00 0.05 0.00
-2.6: 0.56 0.00 0.18 0.00 0.05 0.00
-2.4: 0.80 0.01 0.28 0.01 0.08 0.00
-2.2: 0.69 0.00 0.25 0.00 0.06 0.00
-2.0: 0.70 0.00 0.27 0.00 0.06 0.01
-1.8: 0.83 0.00 0.33 0.00 0.06 0.01
-1.6: 0.75 0.00 0.31 0.00 0.04 0.01
-1.4: 0.73 0.00 0.29 0.01 0.05 0.01
-1.2: 0.63 0.00 0.26 0.00 0.04 0.00
-1.0: 0.60 0.00 0.24 0.01 0.05 0.00
-0.8: 0.54 0.00 0.22 0.01 0.04 0.00
-0.6: 0.24 0.00 0.09 0.00 0.02 0.00
-0.4: 0.28 0.00 0.10 0.01 0.03 0.00
-0.2: 0.10 0.00 0.04 0.00 0.01 0.00
0.0: 0.03 0.00 0.01 0.00 0.00 0.00
1.0: 0.01 0.00 0.00 0.00 0.00 0.00
1.2: 0.04 0.00 0.00 0.00 0.00 0.00
1.4: 0.16 0.00 0.02 0.01 0.01 0.00
1.6: 0.46 0.01 0.05 0.03 0.03 0.01
1.8: 0.58 0.01 0.07 0.03 0.04 0.02
2.0: 0.50 0.01 0.07 0.02 0.03 0.02
2.2: 0.65 0.01 0.09 0.03 0.04 0.03
2.4: 0.71 0.02 0.09 0.03 0.04 0.04
2.6: 0.71 0.02 0.08 0.02 0.05 0.04
2.8: 0.72 0.02 0.07 0.01 0.05 0.05
3.0: 0.80 0.02 0.08 0.01 0.06 0.06
3.2: 0.82 0.02 0.08 0.01 0.07 0.06
3.4: 0.78 0.02 0.07 0.01 0.07 0.07
3.6: 0.72 0.02 0.07 0.00 0.06 0.07
3.8: 0.80 0.02 0.07 0.00 0.07 0.08
4.0: 0.77 0.02 0.07 0.00 0.07 0.08
4.2: 0.73 0.01 0.06 0.00 0.07 0.07

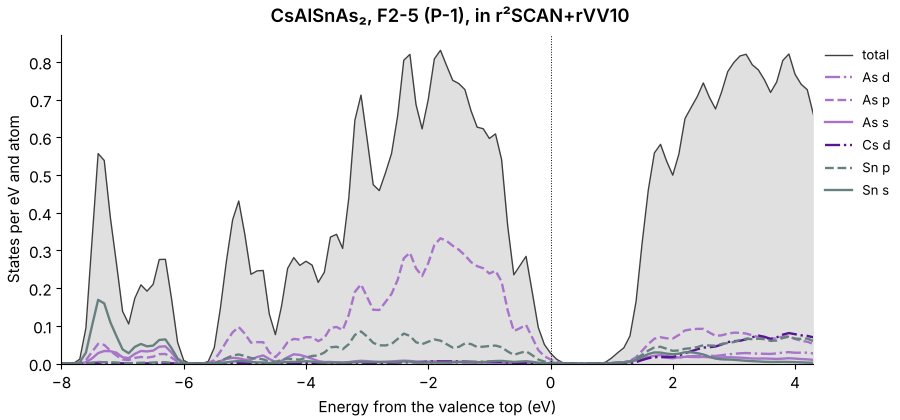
Density of states of F2-5, smeared by 0.1 eV. The gap on the k-mesh is 1.08 eV. The valence top has most weight on As p, and the conduction bottom on As s. No bands along a path were calculated for this cell of 40 atoms.

F3-1, one ordering of polymorph F3, has 20 atoms in the cell that was calculated.
Its relaxation, from the learned potential's structure, with the volume in Å³/atom, the pressure in GPa, the largest force in eV/Å and the energy in meV/atom above the last step's:
29.957 +0.72 0.138 +1.77
30.560 +0.12 0.135 +0.78
30.505 0.00 0.028 +0.03
30.501 +0.04 0.018 +0.01
30.528 0.00 0.005 0.00
Relaxed:
P21/m; a 12.097, b 4.020, c 12.590, α 90.0, β 94.2, γ 90.0
Cs 2e 0.440 0.250 0.320
Cs 2e 0.854 0.750 0.914
Al 2e 0.416 0.250 0.960
Al 2e 0.187 0.750 0.528
Sn 2e 0.259 0.250 0.791
Sn 2e 0.994 0.250 0.354
As 2e 0.136 0.750 0.334
As 2e 0.387 0.750 0.072
As 2e 0.875 0.250 0.168
As 2e 0.703 0.750 0.416
Cs has 7 As at 3.51–4.20 Å; Al has 3 As at 2.45–2.50 Å; Sn has 3 As at 2.66–2.67 Å.
By those neighbours, the Cs polyhedra share edges and faces with one another and form sheets; the Al polyhedra share corners and edges with one another and form chains; the Sn polyhedra share corners with one another and form chains. All the bonds between cations and anions together form a three-dimensional network.

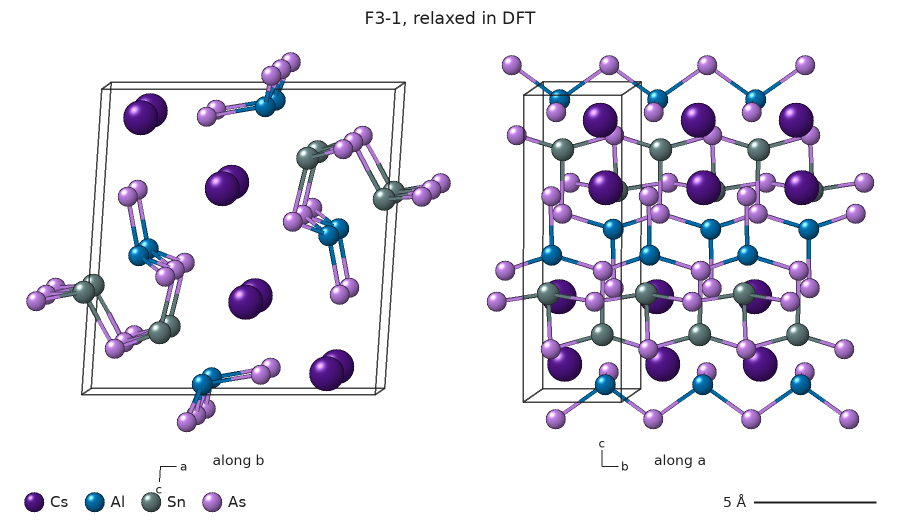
F3-1, relaxed in DFT, seen along b (left) and along a (right), with its conventional cell outlined. The bonds of Cs are left out.

Volume 30.53 Å³/atom. Energy +6.1 meV/atom above DFT's lowest, where the learned potential had +3.7 above its own lowest of these.
On the final k-mesh, 6×2×2, the largest force is 0.038 eV/Å.
The gap is 1.20 eV, and the smallest direct one 1.21 eV.
The valence top lies at 0.5 of the way from Γ to A, and is, by the weights at the k-mesh's own edge, 65% As p and 21% Sn p. Its inverse masses along x, y and z are 1.88, 0.23 and 2.28 per electron mass.
The conduction bottom lies at A, and is, by the weights at the k-mesh's own edge, 26% As s, 22% Sn p, 10% Al s, 8% As p and 7% Cs s. Its inverse masses along x, y and z are 1.65, 6.49 and 2.74 per electron mass.
The relaxation and the bands in r²SCAN+rVV10 took 2040 s on 60 CPU cores (Intel(R) Xeon(R) Processor).
In our DFT code, on that code's own k-mesh, r²SCAN without rVV10 gives a gap of 1.24 eV and the hybrid with 12.5% exact exchange 1.75 eV. That share is 1/ε∞, with ε∞ = 8.02 from r²SCAN's linear response for F1-1, since this one's own ε∞ wasn't calculated. Adding the shift gives 1.70 eV.
The bands nearest the valence top, in eV from it:
Γ: -1.08 -0.93 -0.78 -0.70 -0.64 -0.63 -0.44 -0.02 1.46 1.66 1.85 2.00 2.13 2.37 2.58 2.63
Z: -1.94 -1.94 -1.70 -1.70 -1.00 -1.00 -0.88 -0.88 1.77 1.77 1.83 1.83 2.08 2.08 2.69 2.69
D: -1.84 -1.84 -1.58 -1.58 -1.27 -1.27 -1.05 -1.05 1.72 1.72 2.09 2.09 2.19 2.19 2.67 2.67
B: -1.01 -0.96 -0.80 -0.72 -0.53 -0.53 -0.43 -0.24 1.44 1.77 1.77 1.93 1.95 2.07 2.23 2.69
A: -0.90 -0.89 -0.79 -0.70 -0.63 -0.48 -0.37 0.00 1.21 1.43 1.75 1.79 1.85 2.23 2.42 2.50
E: -1.97 -1.97 -1.59 -1.59 -1.24 -1.24 -0.88 -0.88 1.60 1.60 1.90 1.90 2.08 2.08 2.49 2.49
C_2: -1.87 -1.87 -1.53 -1.53 -1.17 -1.17 -0.91 -0.91 1.54 1.54 1.77 1.77 1.96 1.96 2.36 2.36
Y_2: -0.98 -0.95 -0.77 -0.55 -0.50 -0.47 -0.36 -0.30 1.54 1.65 1.69 1.80 1.97 2.34 2.36 2.71
0.5 of the way from Γ to Z: -1.46 -1.35 -1.25 -1.14 -1.09 -0.91 -0.59 -0.49 1.69 1.99 2.35 2.36 2.61 2.66 2.67 2.83
0.5 of the way from Z to D: -1.91 -1.91 -1.65 -1.65 -1.11 -1.11 -0.97 -0.97 1.72 1.72 2.01 2.01 2.13 2.13 2.62 2.62
0.5 of the way from D to B: -1.37 -1.33 -1.33 -1.18 -1.18 -0.67 -0.57 -0.36 1.73 1.79 2.22 2.27 2.55 2.65 2.87 3.05
0.5 of the way from B to Γ: -1.03 -0.94 -0.79 -0.72 -0.60 -0.51 -0.46 -0.14 1.42 1.73 1.81 1.98 2.01 2.27 2.35 2.63
0.5 of the way from Γ to A: -0.99 -0.91 -0.78 -0.72 -0.63 -0.46 -0.45 0.01 1.30 1.57 1.79 1.91 2.00 2.28 2.49 2.56
0.5 of the way from A to E: -1.40 -1.35 -1.24 -1.13 -1.10 -0.83 -0.57 -0.41 2.03 2.04 2.20 2.21 2.41 2.65 2.68 2.81
0.5 of the way from E to Z: -1.96 -1.96 -1.61 -1.61 -1.11 -1.11 -0.89 -0.89 1.71 1.71 1.90 1.90 2.04 2.04 2.55 2.55
0.5 of the way from Z to C_2: -1.95 -1.95 -1.61 -1.61 -1.07 -1.07 -0.90 -0.90 1.64 1.64 1.81 1.81 2.05 2.05 2.50 2.50
0.5 of the way from C_2 to Y_2: -1.43 -1.39 -1.34 -1.23 -1.13 -0.75 -0.59 -0.30 1.91 1.98 2.04 2.26 2.35 2.69 2.91 3.04
0.5 of the way from Y_2 to Γ: -0.95 -0.87 -0.78 -0.64 -0.60 -0.52 -0.46 -0.13 1.48 1.65 1.81 1.89 2.02 2.40 2.46 2.61
The density of states per eV and atom, smeared by 0.1 eV, against the energy in eV from the valence top. An orbital's share counts only what lies in the atoms' spheres. Energies with no states are left out. Columns: total, Al s, As p, Sn s, Sn p, Cs d.
-7.4: 0.17 0.00 0.02 0.05 0.00 0.00
-7.2: 0.54 0.01 0.05 0.16 0.00 0.00
-7.0: 0.40 0.01 0.03 0.11 0.01 0.00
-6.8: 0.08 0.00 0.01 0.02 0.00 0.00
-6.6: 0.24 0.00 0.02 0.06 0.00 0.00
-6.4: 0.12 0.00 0.01 0.03 0.00 0.00
-6.2: 0.19 0.00 0.01 0.04 0.00 0.00
-6.0: 0.14 0.00 0.01 0.03 0.00 0.00
-5.8: 0.12 0.00 0.01 0.03 0.00 0.00
-5.6: 0.01 0.00 0.00 0.00 0.00 0.00
-5.4: 0.10 0.02 0.02 0.00 0.00 0.00
-5.2: 0.23 0.03 0.05 0.00 0.01 0.00
-5.0: 0.24 0.04 0.05 0.00 0.01 0.00
-4.8: 0.30 0.04 0.07 0.00 0.01 0.00
-4.6: 0.37 0.04 0.08 0.01 0.02 0.00
-4.4: 0.12 0.01 0.03 0.00 0.01 0.00
-4.2: 0.30 0.03 0.07 0.01 0.01 0.00
-4.0: 0.14 0.01 0.03 0.00 0.01 0.00
-3.8: 0.28 0.02 0.07 0.00 0.02 0.00
-3.6: 0.21 0.01 0.06 0.00 0.02 0.00
-3.4: 0.34 0.00 0.10 0.00 0.05 0.00
-3.2: 0.51 0.00 0.14 0.01 0.06 0.00
-3.0: 0.62 0.01 0.18 0.00 0.07 0.00
-2.8: 0.33 0.00 0.10 0.00 0.04 0.00
-2.6: 0.42 0.00 0.14 0.00 0.04 0.00
-2.4: 0.76 0.01 0.25 0.01 0.07 0.00
-2.2: 0.80 0.00 0.28 0.00 0.08 0.00
-2.0: 0.70 0.00 0.26 0.00 0.06 0.00
-1.8: 0.66 0.00 0.26 0.00 0.05 0.00
-1.6: 0.70 0.00 0.28 0.00 0.05 0.00
-1.4: 0.88 0.00 0.37 0.00 0.05 0.01
-1.2: 0.76 0.00 0.30 0.00 0.06 0.01
-1.0: 0.74 0.00 0.29 0.01 0.07 0.01
-0.8: 0.47 0.00 0.18 0.01 0.05 0.00
-0.6: 0.46 0.00 0.18 0.01 0.05 0.00
-0.4: 0.33 0.00 0.13 0.00 0.03 0.00
-0.2: 0.17 0.00 0.06 0.00 0.02 0.00
0.0: 0.06 0.00 0.02 0.00 0.01 0.00
1.2: 0.02 0.00 0.00 0.00 0.00 0.00
1.4: 0.09 0.00 0.01 0.00 0.01 0.00
1.6: 0.31 0.01 0.03 0.01 0.02 0.01
1.8: 0.58 0.01 0.06 0.02 0.04 0.02
2.0: 0.61 0.01 0.07 0.02 0.05 0.02
2.2: 0.45 0.01 0.06 0.02 0.03 0.02
2.4: 0.64 0.01 0.09 0.03 0.04 0.03
2.6: 0.57 0.01 0.08 0.02 0.03 0.03
2.8: 0.75 0.02 0.10 0.02 0.05 0.05
3.0: 0.67 0.01 0.07 0.01 0.05 0.05
3.2: 0.63 0.01 0.06 0.01 0.05 0.05
3.4: 0.81 0.02 0.07 0.01 0.06 0.08
3.6: 0.82 0.02 0.06 0.01 0.06 0.09
3.8: 0.67 0.01 0.06 0.01 0.06 0.06
4.0: 0.70 0.02 0.06 0.01 0.05 0.08
4.2: 0.77 0.02 0.06 0.01 0.05 0.09
4.4: 0.86 0.02 0.07 0.00 0.06 0.09
4.6: 0.76 0.02 0.06 0.00 0.06 0.08
4.8: 0.80 0.01 0.06 0.00 0.05 0.10
5.0: 0.77 0.01 0.06 0.00 0.05 0.10
5.2: 0.90 0.01 0.06 0.00 0.05 0.12
5.4: 0.82 0.01 0.06 0.00 0.05 0.13
5.6: 0.92 0.01 0.06 0.00 0.05 0.14
5.8: 0.91 0.01 0.06 0.00 0.05 0.15

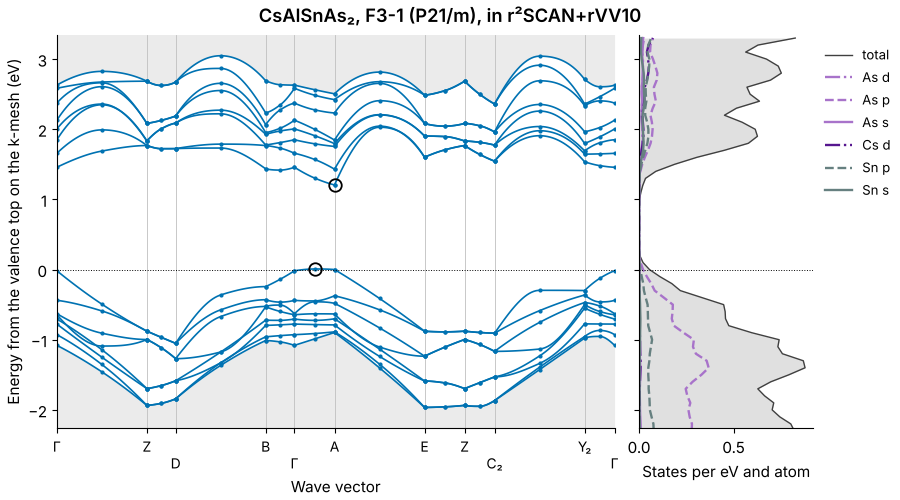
Bands and density of states of F3-1, in its cell of 20 atoms. The gap is 1.20 eV and indirect. The valence top lies between Γ and A with most weight on As p, and the conduction bottom at A with most on As s. Dots are calculated levels and lines join them in order of energy; only 16 bands round the valence top were kept, and any others lie in the grey areas. Rings mark the band edges.

F3-18, an ordering of polymorph F3, has 40 atoms in the cell that was calculated.
Relaxed:
P1; a 8.025, b 11.993, c 12.699, α 85.7, β 90.0, γ 90.0
Cs 0.627 0.413 0.676
Cs 0.874 0.566 0.327
Cs 0.875 0.855 0.082
Cs 0.624 0.147 0.914
Cs 0.127 0.415 0.676
Cs 0.374 0.567 0.328
Cs 0.375 0.855 0.079
Cs 0.127 0.147 0.914
Al 0.624 0.414 0.039
Al 0.624 0.007 0.666
Al 0.875 0.181 0.472
Al 0.876 0.773 0.778
Al 0.126 0.414 0.039
Al 0.127 0.008 0.666
Al 0.375 0.181 0.472
Al 0.375 0.587 0.963
Sn 0.624 0.258 0.207
Sn 0.875 0.005 0.347
Sn 0.626 0.831 0.541
Sn 0.875 0.605 0.938
Sn 0.126 0.258 0.207
Sn 0.375 0.004 0.348
Sn 0.126 0.832 0.542
Sn 0.376 0.744 0.796
As 0.875 0.129 0.662
As 0.626 0.859 0.331
As 0.875 0.384 0.928
As 0.622 0.612 0.078
As 0.630 0.879 0.828
As 0.876 0.124 0.162
As 0.876 0.693 0.602
As 0.625 0.292 0.412
As 0.376 0.131 0.662
As 0.125 0.858 0.331
As 0.375 0.389 0.925
As 0.128 0.612 0.078
As 0.121 0.879 0.828
As 0.375 0.122 0.163
As 0.376 0.691 0.594
As 0.125 0.292 0.412
Cs has 7 As at 3.46–4.05 Å; Al has 3 As at 2.44–2.50 Å; Sn has 3 As at 2.65–2.70 Å.
By those neighbours, the Cs polyhedra share edges and faces with one another and form sheets; the Al polyhedra share corners and edges with one another and form chains; the Sn polyhedra share corners with one another and form isolated groups and chains. All the bonds between cations and anions together form a three-dimensional network.
Volume 30.47 Å³/atom. Energy +16.9 meV/atom above DFT's lowest, where the learned potential had +13.8 above its own lowest of these.
On the final k-mesh, 3×2×2, the largest force is 0.080 eV/Å.
The gap is 1.11 eV, and direct.
The valence top lies at k = (0.000, 0.500, 0.500) in the calculated cell's axes, and is, by the weights at the k-mesh's own edge, 65% As p, 18% Sn p and 4% Sn s. Its inverse masses along x, y and z are -0.44, 0.86 and 1.55 per electron mass.
The conduction bottom lies at k = (0.000, 0.500, 0.500) in the calculated cell's axes, and is, by the weights at the k-mesh's own edge, 25% Sn p, 21% As s, 12% As p, 8% Sn s and 6% Al s. Its inverse masses along x, y and z are 6.42, 0.84 and 2.00 per electron mass.
The relaxation and the bands in r²SCAN+rVV10 took 2346 s on 60 CPU cores (Intel(R) Xeon(R) Processor).
In our DFT code, on that code's own k-mesh, r²SCAN without rVV10 gives a gap of 1.15 eV and the hybrid with 12.5% exact exchange 1.64 eV. That share is 1/ε∞, with ε∞ = 8.02 from r²SCAN's linear response for F1-1, since this one's own ε∞ wasn't calculated. Adding the shift gives 1.61 eV.

F3-2, an ordering of polymorph F3, has 40 atoms in the cell that was calculated.
Its relaxation, from the learned potential's structure, with the volume in Å³/atom, the pressure in GPa, the largest force in eV/Å and the energy in meV/atom above the last step's:
29.887 +0.67 0.179 +3.07
30.489 +0.06 0.174 +2.35
30.320 +0.05 0.079 +0.88
30.324 +0.01 0.099 +0.89
30.329 +0.04 0.007 +0.81
30.329 +0.01 0.100 +0.90
30.940 -0.58 0.099 +1.91
30.379 -0.01 0.035 0.00
Relaxed:
Pm; a 12.098, b 7.986, c 12.605, α 90.0, β 93.9, γ 90.0
Cs 1b 0.438 0.500 0.323
Cs 2c 0.564 0.750 0.680
Cs 2c 0.857 0.749 0.914
Cs 1b 0.144 0.500 0.083
Cs 1a 0.436 0.000 0.324
Cs 1a 0.146 0.000 0.087
Al 1b 0.416 0.500 0.958
Al 2c 0.190 0.751 0.528
Al 1b 0.813 0.500 0.474
Al 2c 0.586 0.749 0.043
Al 1a 0.234 0.000 0.772
Al 1a 0.814 0.000 0.473
Sn 1b 0.261 0.500 0.790
Sn 1b 0.995 0.500 0.356
Sn 2c 0.007 0.748 0.646
Sn 2c 0.741 0.750 0.211
Sn 1a 0.399 0.000 0.934
Sn 1a 0.995 0.000 0.355
As 2c 0.138 0.750 0.335
As 1b 0.863 0.500 0.667
As 2c 0.387 0.747 0.074
As 1b 0.615 0.500 0.929
As 1b 0.876 0.500 0.170
As 2c 0.130 0.756 0.831
As 2c 0.702 0.750 0.417
As 1b 0.301 0.500 0.583
As 1a 0.865 0.000 0.666
As 1a 0.619 0.000 0.931
As 1a 0.875 0.000 0.169
As 1a 0.298 0.000 0.590
Cs has 7 As at 3.49–4.17 Å; Al has 3 As at 2.46–2.50 Å; Sn has 3 As at 2.65–2.69 Å.
By those neighbours, the Cs polyhedra share edges and faces with one another and form sheets; the Al polyhedra share corners and edges with one another and form chains; the Sn polyhedra share corners with one another and form isolated groups and chains. All the bonds between cations and anions together form a three-dimensional network.

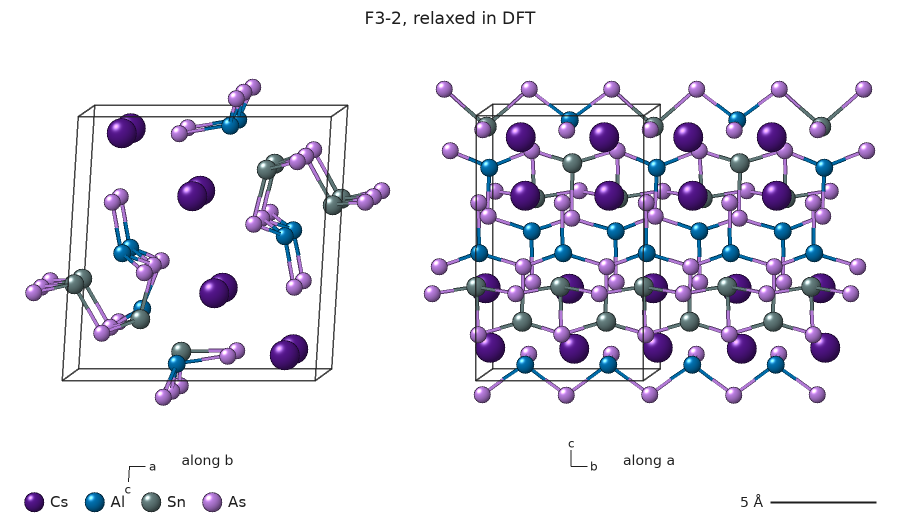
F3-2, relaxed in DFT, seen along b (left) and along a (right), with its conventional cell outlined. The bonds of Cs are left out.

Volume 30.38 Å³/atom. Energy +9.7 meV/atom above DFT's lowest, where the learned potential had +6.9 above its own lowest of these.
On the final k-mesh, 3×2×2, the largest force is 0.037 eV/Å.
The gap is 1.20 eV, and direct.
The valence top lies at k = (0.000, 0.500, 0.500) in the calculated cell's axes, and is, by the weights at the k-mesh's own edge, 65% As p, 19% Sn p and 3% Sn s. Its inverse masses along x, y and z are 1.27, -0.22 and 1.36 per electron mass.
The conduction bottom lies at k = (0.000, 0.500, 0.500) in the calculated cell's axes, and is, by the weights at the k-mesh's own edge, 24% Sn p, 22% As s, 10% As p, 8% Al s and 6% Cs s. Its inverse masses along x, y and z are 1.21, 6.40 and 1.87 per electron mass.
The relaxation and the bands in r²SCAN+rVV10 took 6323 s on 60 CPU cores (Intel(R) Xeon(R) Processor).
In our DFT code, on that code's own k-mesh, r²SCAN without rVV10 gives a gap of 1.23 eV and the hybrid with 12.5% exact exchange 1.74 eV. That share is 1/ε∞, with ε∞ = 8.02 from r²SCAN's linear response for F1-1, since this one's own ε∞ wasn't calculated. Adding the shift gives 1.71 eV.
The density of states per eV and atom, smeared by 0.1 eV, against the energy in eV from the valence top. An orbital's share counts only what lies in the atoms' spheres. Energies with no states are left out. Columns: total, Al s, As p, Sn s, Sn p, Cs d.
-7.4: 0.08 0.00 0.01 0.02 0.00 0.00
-7.2: 0.43 0.01 0.04 0.13 0.00 0.00
-7.0: 0.46 0.01 0.04 0.13 0.00 0.00
-6.8: 0.21 0.01 0.02 0.06 0.00 0.00
-6.6: 0.22 0.00 0.02 0.06 0.00 0.00
-6.4: 0.20 0.00 0.02 0.05 0.00 0.00
-6.2: 0.16 0.00 0.01 0.04 0.00 0.00
-6.0: 0.17 0.00 0.01 0.04 0.00 0.00
-5.8: 0.07 0.00 0.01 0.02 0.00 0.00
-5.4: 0.05 0.01 0.01 0.00 0.00 0.00
-5.2: 0.19 0.03 0.04 0.00 0.01 0.00
-5.0: 0.21 0.03 0.05 0.00 0.01 0.00
-4.8: 0.30 0.04 0.07 0.00 0.01 0.00
-4.6: 0.46 0.06 0.11 0.01 0.03 0.00
-4.4: 0.21 0.02 0.05 0.00 0.01 0.00
-4.2: 0.25 0.03 0.06 0.01 0.01 0.00
-4.0: 0.11 0.01 0.03 0.00 0.01 0.00
-3.8: 0.24 0.01 0.06 0.00 0.02 0.00
-3.6: 0.24 0.01 0.06 0.00 0.02 0.00
-3.4: 0.28 0.00 0.08 0.00 0.04 0.00
-3.2: 0.55 0.00 0.15 0.01 0.07 0.00
-3.0: 0.54 0.00 0.16 0.00 0.06 0.00
-2.8: 0.40 0.00 0.12 0.00 0.05 0.00
-2.6: 0.45 0.01 0.14 0.00 0.04 0.00
-2.4: 0.68 0.01 0.23 0.01 0.06 0.00
-2.2: 0.74 0.00 0.26 0.00 0.07 0.00
-2.0: 0.75 0.00 0.27 0.00 0.07 0.00
-1.8: 0.68 0.00 0.26 0.00 0.06 0.00
-1.6: 0.68 0.00 0.27 0.00 0.05 0.00
-1.4: 0.86 0.00 0.36 0.00 0.05 0.01
-1.2: 0.84 0.00 0.34 0.00 0.06 0.01
-1.0: 0.71 0.00 0.28 0.01 0.06 0.01
-0.8: 0.46 0.00 0.18 0.01 0.05 0.00
-0.6: 0.47 0.00 0.18 0.01 0.05 0.00
-0.4: 0.41 0.00 0.17 0.00 0.04 0.00
-0.2: 0.20 0.00 0.08 0.00 0.02 0.00
0.0: 0.06 0.00 0.02 0.00 0.01 0.00
1.2: 0.04 0.00 0.00 0.00 0.00 0.00
1.4: 0.07 0.00 0.01 0.00 0.01 0.00
1.6: 0.27 0.01 0.03 0.01 0.02 0.01
1.8: 0.53 0.01 0.06 0.02 0.04 0.02
2.0: 0.59 0.01 0.07 0.02 0.05 0.02
2.2: 0.48 0.01 0.06 0.02 0.04 0.02
2.4: 0.68 0.01 0.09 0.03 0.04 0.03
2.6: 0.58 0.01 0.08 0.03 0.04 0.03
2.8: 0.72 0.02 0.09 0.02 0.05 0.05
3.0: 0.68 0.02 0.08 0.01 0.05 0.05
3.2: 0.66 0.01 0.07 0.01 0.05 0.05
3.4: 0.74 0.02 0.07 0.01 0.05 0.07
3.6: 0.73 0.02 0.06 0.01 0.05 0.08
3.8: 0.79 0.02 0.07 0.01 0.06 0.08
4.0: 0.69 0.01 0.06 0.01 0.05 0.08
4.2: 0.80 0.02 0.06 0.01 0.05 0.09
4.4: 0.74 0.02 0.06 0.00 0.05 0.08

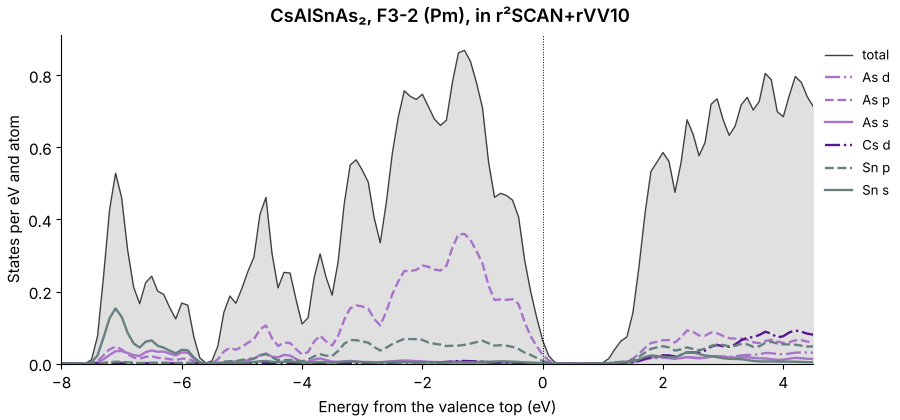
Density of states of F3-2, smeared by 0.1 eV. The gap on the k-mesh is 1.20 eV. The valence top has most weight on As p, and the conduction bottom on Sn p. No bands along a path were calculated for this cell of 40 atoms.

F3-4, an ordering of polymorph F3, has 40 atoms in the cell that was calculated.
Relaxed:
P-1; a 7.984, b 12.082, c 12.695, α 85.9, β 89.9, γ 90.0
Cs 2i 0.375 0.434 0.680
Cs 2i 0.624 0.854 0.080
Cs 2i 0.875 0.422 0.679
Cs 2i 0.124 0.854 0.086
Al 2i 0.375 0.415 0.040
Al 2i 0.374 0.004 0.667
Al 2i 0.875 0.416 0.040
Al 2i 0.127 0.184 0.472
Sn 2i 0.375 0.259 0.207
Sn 2i 0.620 0.165 0.463
Sn 2i 0.875 0.260 0.208
Sn 2i 0.877 0.992 0.650
As 2i 0.619 0.131 0.671
As 2i 0.625 0.387 0.927
As 2i 0.374 0.877 0.828
As 2i 0.632 0.697 0.588
As 2i 0.132 0.133 0.664
As 2i 0.125 0.386 0.928
As 2i 0.876 0.874 0.834
As 2i 0.120 0.701 0.586
Cs has 7 As at 3.51–4.15 Å; Al has 3 As at 2.45–2.50 Å; Sn has 3 As at 2.64–2.69 Å.
By those neighbours, the Cs polyhedra share edges and faces with one another and form sheets; the Al polyhedra share corners and edges with one another and form isolated groups and chains; the Sn polyhedra share corners with one another and form chains. All the bonds between cations and anions together form a three-dimensional network.
Volume 30.54 Å³/atom. Energy +10.8 meV/atom above DFT's lowest, where the learned potential had +9.1 above its own lowest of these.
On the final k-mesh, 3×2×2, the largest force is 0.017 eV/Å.
The gap is 1.21 eV, and direct.
The valence top lies at k = (0.000, 0.500, 0.500) in the calculated cell's axes, and is, by the weights at the k-mesh's own edge, 65% As p and 21% Sn p. Its inverse masses along x, y and z are 0.01, 1.58 and 2.00 per electron mass.
The conduction bottom lies at k = (0.000, 0.500, 0.500) in the calculated cell's axes, and is, by the weights at the k-mesh's own edge, 26% As s, 23% Sn p, 9% Al s, 7% As p and 7% Cs s. Its inverse masses along x, y and z are 6.03, 1.84 and 3.12 per electron mass.
The relaxation and the bands in r²SCAN+rVV10 took 6567 s on 60 CPU cores (Intel(R) Xeon(R) Processor).
In our DFT code, on that code's own k-mesh, r²SCAN without rVV10 gives a gap of 1.25 eV and the hybrid with 12.5% exact exchange 1.75 eV. That share is 1/ε∞, with ε∞ = 8.02 from r²SCAN's linear response for F1-1, since this one's own ε∞ wasn't calculated. Adding the shift gives 1.72 eV.

S168, an ordered state, has 10 atoms in the cell that was calculated.
Relaxed:
C2/m; a 15.636, b 4.032, c 10.396, α 90.0, β 111.8, γ 90.0
Cs 4i 0.601 0.500 0.738
Al 4i 0.796 0.000 0.611
Sn 4i 0.926 0.500 0.860
As 4i 0.814 0.000 0.859
As 4i 0.870 0.500 0.550
Cs has 7 As at 3.69–3.96 Å; Al has 4 As at 2.49–2.52 Å; Sn has 3 As at 2.67–3.01 Å.
By those neighbours, the Cs polyhedra share edges and faces with one another and form sheets; the Al polyhedra share corners and edges with one another and form chains; the Sn polyhedra share corners with one another and form chains. All the bonds between cations and anions together form a three-dimensional network.
Volume 30.44 Å³/atom. Energy +11.0 meV/atom above DFT's lowest, where the learned potential had +17.8 above its own lowest of these.
On the final k-mesh, 6×3×3, the largest force is 0.022 eV/Å.
The gap is 0.84 eV, and the smallest direct one 0.99 eV.
The valence top lies at k = (-0.167, 0.000, 0.333) in the calculated cell's axes, and is, by the weights at the k-mesh's own edge, 64% As p, 17% Sn p and 6% Sn s. Its inverse masses along x, y and z are 1.18, 0.62 and 2.62 per electron mass.
The conduction bottom lies at Y_2, and is, by the weights at the k-mesh's own edge, 37% Sn p, 18% Al s, 13% As p, 11% Sn s and 7% As d. Its inverse masses along x, y and z are -0.58, 1.97 and 4.82 per electron mass.
The relaxation and the bands in r²SCAN+rVV10 took 1047 s on 16 CPU cores (Intel(R) Xeon(R) Processor @ 2.80GHz).
In our DFT code, on that code's own k-mesh, r²SCAN without rVV10 gives a gap of 0.88 eV and the hybrid with 12.5% exact exchange 1.33 eV. That share is 1/ε∞, with ε∞ = 8.02 from r²SCAN's linear response for F1-1, since this one's own ε∞ wasn't calculated. Adding the shift gives 1.28 eV.

S251, an ordered state, has 20 atoms in the cell that was calculated.
Relaxed:
Cm; a 23.439, b 4.073, c 15.438, α 90.0, β 124.4, γ 90.0
Cs 2a 0.260 0.000 0.965
Cs 2a 0.719 0.000 0.177
Cs 2a 0.291 0.500 0.742
Cs 2a 0.752 0.500 0.454
Al 2a 0.929 0.000 0.647
Al 2a 0.917 0.000 0.206
Al 2a 0.015 0.500 0.903
Al 2a 0.920 0.500 0.423
Sn 2a 0.064 0.500 0.542
Sn 2a 0.065 0.000 0.759
Sn 2a 0.054 0.000 0.319
Sn 2a 0.985 0.500 0.053
As 2a 0.908 0.500 0.719
As 2a 0.136 0.500 0.751
As 2a 0.097 0.500 0.257
As 2a 0.870 0.500 0.234
As 2a 0.876 0.000 0.457
As 2a 0.090 0.000 0.950
As 2a 0.904 0.000 0.033
As 2a 0.132 0.000 0.528
Cs has 6 As at 3.44–3.87 Å; Al has 3 As at 2.45–2.51 Å; Sn has 3 As at 2.66–2.73 Å.
By those neighbours, the Cs polyhedra share edges with one another and form sheets; the Al polyhedra share corners with one another and form chains; the Sn polyhedra share corners with one another and form chains. All the bonds between cations and anions together form a three-dimensional network.
Volume 30.40 Å³/atom. Energy +26.3 meV/atom above DFT's lowest, where the learned potential had +21.4 above its own lowest of these.
On the final k-mesh, 6×2×2, the largest force is 0.036 eV/Å.
The gap is 1.12 eV, and direct to within rounding.
The valence top lies at Y_2, and is, by the weights at the k-mesh's own edge, 64% As p, 17% Sn p, 6% Cs p and 3% Sn s. Its inverse masses along x, y and z are 3.35, -0.14 and 0.64 per electron mass.
The conduction bottom lies at Y_2, and is, by the weights at the k-mesh's own edge, 28% As s, 20% Sn p, 14% Sn s, 14% As p and 7% Cs s. Its inverse masses along x, y and z are 3.59, 7.92 and 2.90 per electron mass.
The relaxation and the bands in r²SCAN+rVV10 took 3535 s on 16 CPU cores (AMD EPYC).
In our DFT code, on that code's own k-mesh, r²SCAN without rVV10 gives a gap of 1.16 eV and the hybrid with 12.5% exact exchange 1.69 eV. That share is 1/ε∞, with ε∞ = 8.02 from r²SCAN's linear response for F1-1, since this one's own ε∞ wasn't calculated. Adding the shift gives 1.65 eV.

S306, an ordered state, has 10 atoms in the cell that was calculated.
Relaxed:
C2/m; a 15.127, b 4.024, c 10.012, α 90.0, β 93.2, γ 90.0
Cs 4i 0.957 0.000 0.777
Al 4i 0.771 0.000 0.105
Sn 4i 0.652 0.000 0.597
As 4i 0.734 0.000 0.342
As 4i 0.639 0.000 0.942
Cs has 6 As at 3.67–3.81 Å; Al has 4 As at 2.47–2.50 Å; Sn has 3 As at 2.69–2.90 Å.
By those neighbours, the Cs polyhedra share edges and faces with one another and form chains; the Al polyhedra share corners and edges with one another and form chains; the Sn polyhedra share corners and edges with one another and form chains. All the bonds between cations and anions together form a three-dimensional network.
Volume 30.43 Å³/atom. Energy +15.4 meV/atom above DFT's lowest, where the learned potential had +23.4 above its own lowest of these.
On the final k-mesh, 6×3×3, the largest force is 0.034 eV/Å.
The gap is 0.92 eV, and the smallest direct one 1.30 eV.
The valence top lies at 0.25 of the way from Γ to C, and is, by the weights at the k-mesh's own edge, 64% As p, 22% Sn p and 7% Sn s. Its inverse masses along x, y and z are 1.69, 0.85 and 0.42 per electron mass.
The conduction bottom lies at Y_2, and is, by the weights at the k-mesh's own edge, 28% Sn p, 13% Sn s, 12% As p, 11% As d and 11% Al s. Its inverse masses along x, y and z are 1.45, 7.32 and 1.42 per electron mass.
The relaxation and the bands in r²SCAN+rVV10 took 834 s on 16 CPU cores (Intel(R) Xeon(R) Processor).
In our DFT code, on that code's own k-mesh, r²SCAN without rVV10 gives a gap of 1.11 eV and the hybrid with 12.5% exact exchange 1.61 eV. That share is 1/ε∞, with ε∞ = 8.02 from r²SCAN's linear response for F1-1, since this one's own ε∞ wasn't calculated. Adding the shift gives 1.42 eV.

S49, an ordered state, has 20 atoms in the cell that was calculated.
Its relaxation, from the learned potential's structure, with the volume in Å³/atom, the pressure in GPa, the largest force in eV/Å and the energy in meV/atom above the last step's:
30.224 +0.78 0.120 +1.42
30.832 +0.14 0.117 +0.80
30.676 +0.08 0.012 0.00
Relaxed:
C2/m; a 23.699, b 4.016, c 16.965, α 90.0, β 130.5, γ 90.0
Cs 4i 0.976 0.500 0.086
Cs 4i 0.072 0.500 0.687
Al 4i 0.725 0.000 0.037
Al 4i 0.822 0.500 0.459
Sn 4i 0.826 0.000 0.647
Sn 4i 0.276 0.000 0.800
As 4i 0.156 0.000 0.926
As 4i 0.364 0.500 0.835
As 4i 0.847 0.000 0.401
As 4i 0.101 0.500 0.352
Cs has 5 or 7 As at 3.42–3.81 Å; Al has 3 As at 2.45–2.50 Å; Sn has 3 As at 2.65–2.69 Å.
By those neighbours, the Cs polyhedra share corners, edges and faces with one another and form chains; the Al polyhedra share corners and edges with one another and form chains; the Sn polyhedra share corners with one another and form chains. All the bonds between cations and anions together form a three-dimensional network.

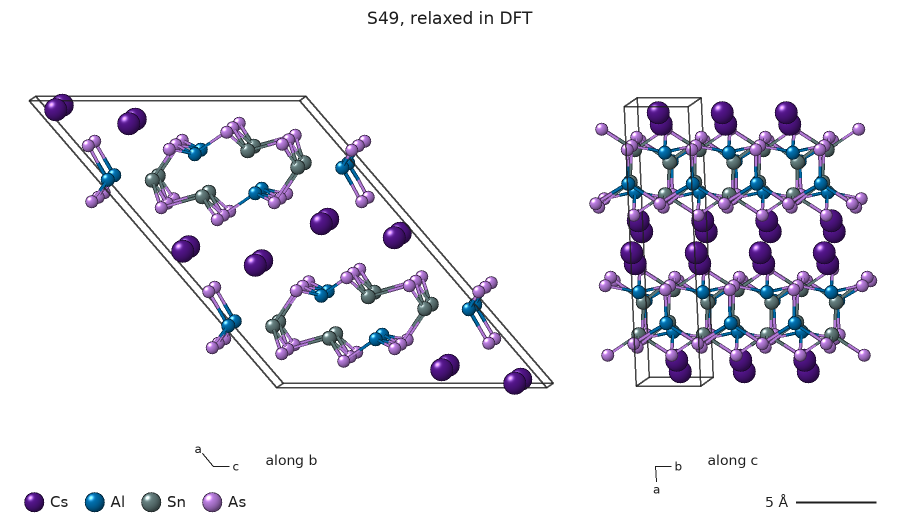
S49, relaxed in DFT, seen along b (left) and along c (right), with its conventional cell outlined. The bonds of Cs are left out.

Volume 30.68 Å³/atom. Energy +8.4 meV/atom above DFT's lowest, where the learned potential had +7.2 above its own lowest of these.
On the final k-mesh, 6×2×2, the largest force is 0.023 eV/Å.
The gap is 1.21 eV, and direct.
The valence top lies at Y_2, and is, by the weights at the k-mesh's own edge, 67% As p and 21% Sn p. Its inverse masses along x, y and z are 0.82, 0.44 and 1.89 per electron mass.
The conduction bottom lies at Y_2, and is, by the weights at the k-mesh's own edge, 26% As s, 22% Sn p, 10% Al s, 8% Cs d and 6% Cs s. Its inverse masses along x, y and z are 1.82, 6.04 and 2.85 per electron mass.
The relaxation and the bands in r²SCAN+rVV10 took 2422 s on 16 CPU cores (AMD EPYC).
In our DFT code, on that code's own k-mesh, r²SCAN without rVV10 gives a gap of 1.25 eV and the hybrid with 12.5% exact exchange 1.76 eV. That share is 1/ε∞, with ε∞ = 8.02 from r²SCAN's linear response for F1-1, since this one's own ε∞ wasn't calculated. Adding the shift gives 1.72 eV.
The bands nearest the valence top, in eV from it:
Γ: -1.06 -0.92 -0.75 -0.63 -0.60 -0.51 -0.49 -0.11 1.50 1.65 1.96 2.11 2.17 2.30 2.61 2.83
C: -2.07 -1.86 -1.58 -1.58 -1.15 -1.09 -1.00 -0.81 1.64 1.75 1.89 1.93 2.13 2.27 2.46 2.71
C_2: -2.07 -1.86 -1.58 -1.58 -1.15 -1.09 -1.00 -0.81 1.64 1.75 1.89 1.93 2.13 2.27 2.46 2.71
Y_2: -0.93 -0.92 -0.75 -0.62 -0.55 -0.45 -0.19 0.00 1.21 1.39 1.77 1.80 2.12 2.30 2.48 2.59
M_2: -0.98 -0.87 -0.76 -0.53 -0.52 -0.48 -0.35 -0.21 1.51 1.65 1.65 1.91 2.02 2.34 2.43 2.85
D: -1.93 -1.90 -1.55 -1.50 -1.25 -1.20 -1.07 -0.90 1.61 1.64 1.91 2.02 2.15 2.15 2.50 2.74
D_2: -1.93 -1.90 -1.55 -1.50 -1.25 -1.20 -1.07 -0.90 1.61 1.64 1.91 2.02 2.15 2.15 2.50 2.74
A: -0.96 -0.91 -0.74 -0.70 -0.56 -0.52 -0.42 -0.24 1.50 1.83 1.88 2.04 2.10 2.14 2.20 2.75
L_2: -1.93 -1.90 -1.56 -1.50 -1.26 -1.20 -1.06 -0.92 1.59 1.69 1.84 2.11 2.21 2.26 2.47 2.61
V_2: -1.96 -1.94 -1.61 -1.56 -1.13 -1.06 -0.98 -0.88 1.66 1.75 1.76 1.94 2.16 2.28 2.56 2.61
0.5 of the way from Γ to C: -1.44 -1.38 -1.33 -1.18 -1.09 -0.89 -0.56 -0.49 1.70 1.96 2.22 2.35 2.46 2.56 2.90 2.93
0.5 of the way from C_2 to Y_2: -1.40 -1.36 -1.28 -1.12 -1.08 -0.82 -0.44 -0.33 2.04 2.05 2.30 2.36 2.45 2.60 2.74 3.05
0.5 of the way from Y_2 to Γ: -0.96 -0.93 -0.75 -0.61 -0.59 -0.48 -0.34 -0.04 1.33 1.55 1.93 1.99 2.11 2.26 2.52 2.64
0.5 of the way from Γ to M_2: -0.95 -0.89 -0.75 -0.57 -0.57 -0.51 -0.35 -0.22 1.49 1.63 1.84 2.02 2.13 2.33 2.48 2.74
0.5 of the way from M_2 to D: -1.43 -1.36 -1.34 -1.23 -1.13 -0.65 -0.55 -0.38 1.95 2.05 2.07 2.31 2.55 2.67 3.03 3.20
0.5 of the way from D_2 to A: -1.42 -1.35 -1.31 -1.24 -1.08 -0.73 -0.42 -0.37 1.75 1.76 2.12 2.20 2.66 2.84 3.06 3.07
0.5 of the way from A to Γ: -0.96 -0.94 -0.74 -0.61 -0.58 -0.51 -0.46 -0.21 1.48 1.74 1.90 2.08 2.15 2.28 2.45 2.60
0.5 of the way from L_2 to Γ: -1.40 -1.39 -1.32 -1.25 -1.06 -0.74 -0.53 -0.42 1.75 1.93 2.13 2.42 2.59 2.66 2.94 3.06
0.5 of the way from Γ to V_2: -1.41 -1.37 -1.32 -1.16 -1.07 -0.85 -0.51 -0.45 1.76 2.02 2.22 2.42 2.50 2.61 2.82 2.98
The density of states per eV and atom, smeared by 0.1 eV, against the energy in eV from the valence top. An orbital's share counts only what lies in the atoms' spheres. Energies with no states are left out. Columns: total, As p, Sn s, Sn p, Cs d.
-7.4: 0.14 0.01 0.04 0.00 0.00
-7.2: 0.56 0.05 0.17 0.00 0.00
-7.0: 0.33 0.03 0.09 0.00 0.00
-6.8: 0.15 0.01 0.04 0.00 0.00
-6.6: 0.25 0.02 0.07 0.00 0.00
-6.4: 0.11 0.01 0.03 0.00 0.00
-6.2: 0.20 0.02 0.04 0.00 0.00
-6.0: 0.18 0.01 0.04 0.00 0.00
-5.8: 0.08 0.01 0.02 0.00 0.00
-5.4: 0.08 0.02 0.00 0.00 0.00
-5.2: 0.24 0.06 0.00 0.01 0.00
-5.0: 0.24 0.06 0.00 0.01 0.00
-4.8: 0.26 0.06 0.00 0.01 0.00
-4.6: 0.39 0.09 0.01 0.02 0.00
-4.4: 0.14 0.03 0.00 0.01 0.00
-4.2: 0.33 0.07 0.01 0.01 0.00
-4.0: 0.09 0.02 0.00 0.01 0.00
-3.8: 0.19 0.05 0.00 0.02 0.00
-3.6: 0.28 0.07 0.00 0.03 0.00
-3.4: 0.34 0.09 0.00 0.04 0.00
-3.2: 0.41 0.11 0.00 0.05 0.00
-3.0: 0.72 0.21 0.01 0.08 0.00
-2.8: 0.40 0.12 0.00 0.05 0.00
-2.6: 0.33 0.11 0.00 0.03 0.00
-2.4: 0.71 0.23 0.01 0.06 0.00
-2.2: 0.92 0.32 0.01 0.09 0.00
-2.0: 0.68 0.25 0.00 0.05 0.00
-1.8: 0.68 0.26 0.00 0.05 0.00
-1.6: 0.77 0.31 0.00 0.06 0.01
-1.4: 0.85 0.35 0.00 0.05 0.01
-1.2: 0.76 0.30 0.00 0.05 0.01
-1.0: 0.70 0.28 0.00 0.06 0.01
-0.8: 0.38 0.15 0.00 0.04 0.00
-0.6: 0.48 0.19 0.01 0.05 0.00
-0.4: 0.36 0.14 0.01 0.04 0.00
-0.2: 0.24 0.09 0.00 0.03 0.00
0.0: 0.04 0.02 0.00 0.01 0.00
1.2: 0.02 0.00 0.00 0.00 0.00
1.4: 0.06 0.00 0.00 0.00 0.00
1.6: 0.31 0.03 0.02 0.02 0.01
1.8: 0.50 0.06 0.02 0.04 0.02
2.0: 0.56 0.07 0.02 0.05 0.02
2.2: 0.54 0.07 0.02 0.04 0.02
2.4: 0.56 0.08 0.03 0.03 0.02
2.6: 0.59 0.08 0.02 0.04 0.03
2.8: 0.64 0.08 0.02 0.04 0.04
3.0: 0.66 0.08 0.01 0.05 0.04
3.2: 0.76 0.08 0.01 0.05 0.06
3.4: 0.77 0.07 0.01 0.05 0.06
3.6: 0.83 0.07 0.01 0.07 0.08
3.8: 0.76 0.06 0.01 0.06 0.08
4.0: 0.74 0.06 0.00 0.05 0.09
4.2: 0.88 0.07 0.00 0.06 0.11
4.4: 0.79 0.06 0.00 0.06 0.09
4.6: 0.71 0.05 0.00 0.05 0.08
4.8: 0.84 0.06 0.00 0.06 0.10

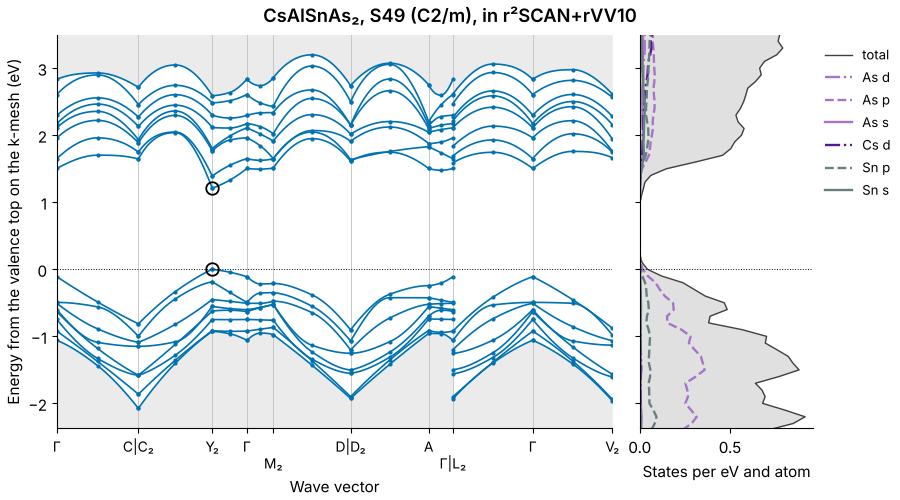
Bands and density of states of S49, in its cell of 20 atoms. The gap is 1.21 eV and direct. The valence top lies at Y₂ with most weight on As p, and the conduction bottom at Y₂ with most on As s. Dots are calculated levels and lines join them in order of energy; only 16 bands round the valence top were kept, and any others lie in the grey areas. Rings mark the band edges.

S506, an ordered state, has 20 atoms in the cell that was calculated.
Relaxed:
Pnma; a 9.953, b 4.054, c 15.042, α 90.0, β 90.0, γ 90.0
Cs 4c 0.235 0.250 0.208
Al 4c 0.101 0.250 0.478
Sn 4c 0.892 0.750 0.095
As 4c 0.659 0.750 0.483
As 4c 0.953 0.250 0.613
Cs has 6 As at 3.60–3.98 Å; Al has 4 As at 2.47–2.50 Å; Sn has 3 As at 2.68–2.90 Å.
By those neighbours, the Cs polyhedra share corners, edges and faces with one another and form sheets; the Al polyhedra share corners and edges with one another and form chains; the Sn polyhedra share corners and edges with one another and form chains. All the bonds between cations and anions together form a three-dimensional network.
Volume 30.35 Å³/atom. Energy +22.6 meV/atom above DFT's lowest, where the learned potential had +30.3 above its own lowest of these.
On the final k-mesh, 6×3×2, the largest force is 0.041 eV/Å.
The gap is 1.05 eV, and the smallest direct one 1.12 eV.
The valence top lies at k = (0.167, 0.000, 0.000) in the calculated cell's axes, and is, by the weights at the k-mesh's own edge, 68% As p, 19% Sn p and 6% Sn s. Its inverse masses along x, y and z are 0.92, 1.18 and 1.49 per electron mass.
The conduction bottom lies at Γ, and is, by the weights at the k-mesh's own edge, 42% Sn p, 12% As p, 9% As d, 9% Sn s and 8% As s. Its inverse masses along x, y and z are 0.78, 6.96 and -0.01 per electron mass.
The relaxation and the bands in r²SCAN+rVV10 took 2305 s on 16 CPU cores (AMD EPYC).
In our DFT code, on that code's own k-mesh, r²SCAN without rVV10 gives a gap of 1.14 eV and the hybrid with 12.5% exact exchange 1.63 eV. That share is 1/ε∞, with ε∞ = 8.02 from r²SCAN's linear response for F1-1, since this one's own ε∞ wasn't calculated. Adding the shift gives 1.54 eV.

S53, an ordered state, has 40 atoms in the cell that was calculated.
Its relaxation, from the learned potential's structure, with the volume in Å³/atom, the pressure in GPa, the largest force in eV/Å and the energy in meV/atom above the last step's:
30.362 +0.89 0.171 +33.98
30.973 +0.18 0.177 +32.95
31.149 -0.08 0.193 +30.27
30.862 +0.12 0.138 +29.19
30.963 +0.06 0.010 +28.79
30.963 -0.03 0.113 +3.12
30.347 +0.58 0.109 +3.90
30.894 -0.01 0.050 +0.47
30.786 +0.06 0.010 +0.01
30.823 +0.10 0.004 0.00
31.400 -0.53 0.097 +1.74
30.868 -0.01 0.008 0.00
Relaxed:
P2/m; a 16.730, b 4.034, c 19.196, α 90.0, β 107.6, γ 90.0
Cs 2m 0.377 0.000 0.970
Cs 2n 0.275 0.500 0.562
Cs 1f 0.000 0.500 0.500
Cs 1g 0.500 0.000 0.500
Cs 2m 0.900 0.000 0.074
Al 2n 0.119 0.500 0.712
Al 2m 0.747 0.000 0.652
Al 2m 0.743 0.000 0.228
Al 2n 0.357 0.500 0.152
Sn 2m 0.191 0.000 0.202
Sn 2n 0.952 0.500 0.702
Sn 2n 0.579 0.500 0.701
Sn 2m 0.573 0.000 0.211
As 2n 0.663 0.500 0.605
As 2m 0.848 0.000 0.351
As 2m 0.876 0.000 0.616
As 2n 0.918 0.500 0.832
As 2m 0.272 0.000 0.103
As 2n 0.223 0.500 0.835
As 2n 0.495 0.500 0.126
As 2m 0.532 0.000 0.334
Cs has 5 to 8 As at 3.39–4.12 Å; Al has 3 As at 2.45–2.50 Å; Sn has 3 As at 2.64–2.71 Å.
By those neighbours, the Cs polyhedra share corners, edges and faces with one another and form chains and sheets; the Al polyhedra share corners and edges with one another and form chains; the Sn polyhedra share corners with one another and form chains. All the bonds between cations and anions together form a three-dimensional network.

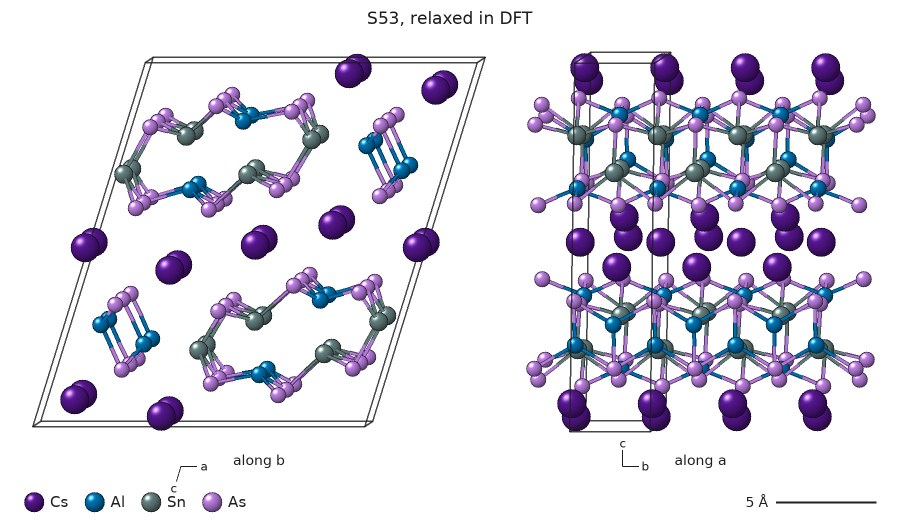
S53, relaxed in DFT, seen along b (left) and along a (right), with its conventional cell outlined. The bonds of Cs are left out.

Volume 30.87 Å³/atom. Energy +9.0 meV/atom above DFT's lowest, where the learned potential had +7.9 above its own lowest of these.
On the final k-mesh, 6×2×2, the largest force is 0.007 eV/Å.
The gap is 1.08 eV, and the smallest direct one 1.13 eV.
The valence top lies at k = (0.000, 0.000, 0.500) in the calculated cell's axes, and is, by the weights at the k-mesh's own edge, 67% As p, 20% Sn p and 3% Al p. Its inverse masses along x, y and z are 4.35, 0.79 and 0.62 per electron mass.
The conduction bottom lies at k = (0.000, 0.000, 0.000) in the calculated cell's axes, and is, by the weights at the k-mesh's own edge, 26% As s, 26% Sn p, 8% As p, 6% Sn s and 6% Cs d. Its inverse masses along x, y and z are 4.25, 5.89 and 1.27 per electron mass.
The relaxation and the bands in r²SCAN+rVV10 took 10641 s on 60 CPU cores (AMD EPYC).
In our DFT code, on that code's own k-mesh, r²SCAN without rVV10 gives a gap of 1.17 eV and the hybrid with 12.5% exact exchange 1.68 eV. That share is 1/ε∞, with ε∞ = 8.02 from r²SCAN's linear response for F1-1, since this one's own ε∞ wasn't calculated. Adding the shift gives 1.60 eV.
The density of states per eV and atom, smeared by 0.1 eV, against the energy in eV from the valence top. An orbital's share counts only what lies in the atoms' spheres. Energies with no states are left out. Columns: total, Al s, As p, Sn s, Sn p, Cs d.
-7.6: 0.03 0.00 0.00 0.01 0.00 0.00
-7.4: 0.36 0.01 0.03 0.11 0.00 0.00
-7.2: 0.50 0.01 0.05 0.15 0.00 0.00
-7.0: 0.22 0.01 0.02 0.06 0.00 0.00
-6.8: 0.16 0.00 0.01 0.04 0.00 0.00
-6.6: 0.22 0.00 0.02 0.06 0.00 0.00
-6.4: 0.14 0.00 0.01 0.03 0.00 0.00
-6.2: 0.17 0.00 0.01 0.04 0.00 0.00
-6.0: 0.16 0.00 0.01 0.04 0.00 0.00
-5.8: 0.05 0.00 0.00 0.01 0.00 0.00
-5.6: 0.02 0.00 0.00 0.00 0.00 0.00
-5.4: 0.19 0.03 0.05 0.00 0.01 0.00
-5.2: 0.20 0.03 0.05 0.00 0.01 0.00
-5.0: 0.30 0.04 0.07 0.01 0.01 0.00
-4.8: 0.42 0.05 0.10 0.01 0.02 0.00
-4.6: 0.13 0.02 0.03 0.00 0.01 0.00
-4.4: 0.19 0.02 0.04 0.00 0.01 0.00
-4.2: 0.26 0.03 0.06 0.00 0.01 0.00
-4.0: 0.23 0.02 0.06 0.00 0.02 0.00
-3.8: 0.22 0.01 0.06 0.00 0.02 0.00
-3.6: 0.29 0.01 0.08 0.00 0.04 0.00
-3.4: 0.18 0.00 0.05 0.00 0.02 0.00
-3.2: 0.47 0.00 0.14 0.00 0.05 0.00
-3.0: 0.72 0.01 0.21 0.01 0.09 0.00
-2.8: 0.43 0.00 0.13 0.00 0.05 0.00
-2.6: 0.64 0.01 0.21 0.00 0.06 0.00
-2.4: 0.75 0.01 0.26 0.00 0.07 0.00
-2.2: 0.62 0.00 0.23 0.00 0.05 0.00
-2.0: 0.69 0.00 0.26 0.00 0.05 0.00
-1.8: 0.79 0.00 0.31 0.00 0.07 0.01
-1.6: 0.92 0.00 0.37 0.00 0.07 0.01
-1.4: 0.83 0.00 0.33 0.01 0.05 0.01
-1.2: 0.65 0.00 0.26 0.00 0.04 0.00
-1.0: 0.55 0.00 0.23 0.00 0.04 0.00
-0.8: 0.50 0.00 0.19 0.01 0.06 0.00
-0.6: 0.35 0.00 0.14 0.00 0.03 0.00
-0.4: 0.25 0.00 0.09 0.00 0.03 0.00
-0.2: 0.17 0.00 0.06 0.00 0.02 0.00
0.0: 0.04 0.00 0.01 0.00 0.00 0.00
1.0: 0.01 0.00 0.00 0.00 0.00 0.00
1.2: 0.03 0.00 0.00 0.00 0.00 0.00
1.4: 0.13 0.00 0.01 0.01 0.01 0.00
1.6: 0.33 0.01 0.04 0.01 0.03 0.01
1.8: 0.53 0.01 0.06 0.02 0.04 0.02
2.0: 0.61 0.01 0.08 0.03 0.04 0.02
2.2: 0.68 0.01 0.09 0.03 0.05 0.03
2.4: 0.59 0.01 0.08 0.02 0.04 0.03
2.6: 0.61 0.01 0.08 0.02 0.04 0.03
2.8: 0.67 0.02 0.08 0.02 0.04 0.04
3.0: 0.60 0.01 0.05 0.01 0.04 0.05
3.2: 0.85 0.02 0.07 0.01 0.05 0.08
3.4: 0.89 0.02 0.07 0.01 0.07 0.09
3.6: 0.85 0.02 0.07 0.01 0.07 0.09
3.8: 0.78 0.02 0.07 0.01 0.06 0.08
4.0: 0.78 0.02 0.07 0.00 0.06 0.08
4.2: 0.75 0.02 0.06 0.00 0.06 0.08

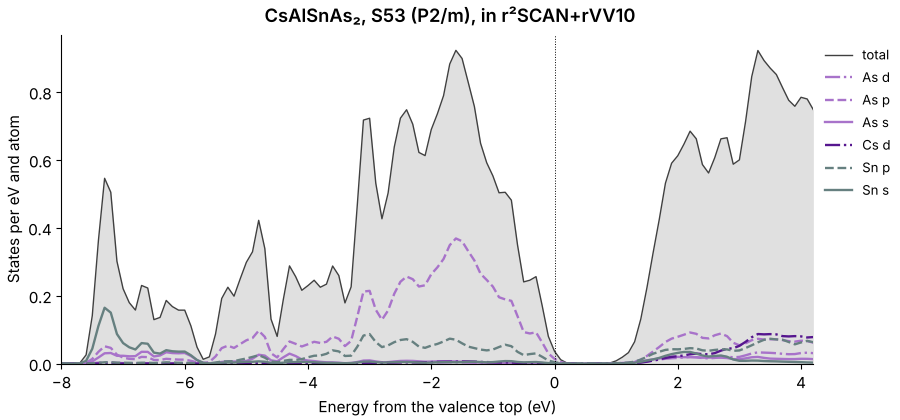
Density of states of S53, smeared by 0.1 eV. The gap on the k-mesh is 1.08 eV. The valence top has most weight on As p, and the conduction bottom on As s. No bands along a path were calculated for this cell of 40 atoms.

S57, an ordered state, has 60 atoms in the cell that was calculated.
Relaxed:
Pm; a 13.727, b 4.060, c 33.167, α 90.0, β 97.2, γ 90.0
Cs 1a 0.903 0.000 0.802
Cs 1b 0.162 0.500 0.864
Cs 1a 0.355 0.000 0.955
Cs 1b 0.641 0.500 0.724
Cs 1a 0.873 0.000 0.476
Cs 1b 0.171 0.500 0.530
Cs 1a 0.448 0.000 0.620
Cs 1b 0.594 0.500 0.386
Cs 1a 0.823 0.000 0.136
Cs 1b 0.120 0.500 0.193
Cs 1a 0.401 0.000 0.285
Cs 1b 0.550 0.500 0.054
Al 1a 0.474 0.000 0.835
Al 1b 0.585 0.500 0.924
Al 1a 0.880 0.000 0.674
Al 1b 0.122 0.500 0.994
Al 1b 0.602 0.500 0.517
Al 1a 0.441 0.000 0.488
Al 1a 0.834 0.000 0.342
Al 1b 0.213 0.500 0.666
Al 1b 0.552 0.500 0.184
Al 1a 0.392 0.000 0.155
Al 1a 0.781 0.000 0.997
Al 1b 0.161 0.500 0.328
Sn 1b 0.096 0.500 0.725
Sn 1a 0.906 0.000 0.938
Sn 1b 0.701 0.500 0.866
Sn 1a 0.348 0.000 0.761
Sn 1b 0.051 0.500 0.389
Sn 1a 0.995 0.000 0.615
Sn 1b 0.741 0.500 0.584
Sn 1a 0.302 0.000 0.420
Sn 1b 0.003 0.500 0.052
Sn 1a 0.943 0.000 0.280
Sn 1b 0.692 0.500 0.251
Sn 1a 0.254 0.000 0.087
As 1b 0.902 0.500 0.716
As 1a 0.100 0.000 0.951
As 1a 0.646 0.000 0.815
As 1b 0.432 0.500 0.874
As 1a 0.609 0.000 0.967
As 1b 0.372 0.500 0.710
As 1b 0.895 0.500 0.886
As 1a 0.156 0.000 0.774
As 1b 0.857 0.500 0.385
As 1a 0.190 0.000 0.622
As 1a 0.615 0.000 0.475
As 1b 0.428 0.500 0.531
As 1a 0.716 0.000 0.635
As 1b 0.323 0.500 0.370
As 1b 0.930 0.500 0.567
As 1a 0.115 0.000 0.438
As 1b 0.809 0.500 0.041
As 1a 0.138 0.000 0.284
As 1a 0.567 0.000 0.143
As 1b 0.378 0.500 0.197
As 1a 0.671 0.000 0.301
As 1b 0.281 0.500 0.038
As 1b 0.878 0.500 0.231
As 1a 0.063 0.000 0.101
Cs has 6 As at 3.45–3.85 Å; Al has 3 As at 2.45–2.53 Å; Sn has 3 As at 2.64–2.73 Å.
By those neighbours, the Cs polyhedra share edges with one another and form sheets; the Al polyhedra share corners and edges with one another and form chains; the Sn polyhedra share corners with one another and form chains. All the bonds between cations and anions together form a three-dimensional network.
Volume 30.57 Å³/atom. Energy +11.6 meV/atom above DFT's lowest, where the learned potential had +8.6 above its own lowest of these.
On the final k-mesh, 6×2×1, the largest force is 0.027 eV/Å.
The gap is 1.22 eV, and direct.
The valence top lies at k = (0.000, 0.500, 0.000) in the calculated cell's axes, and is, by the weights at the k-mesh's own edge, 65% As p, 20% Sn p, 4% Sn s and 3% Al p. Its inverse masses along x, y and z are 2.21, 0.85 and -1.60 per electron mass.
The conduction bottom lies at k = (0.000, 0.500, 0.000) in the calculated cell's axes, and is, by the weights at the k-mesh's own edge, 28% As s, 27% Sn p, 13% As p, 10% Sn s and 5% Al s. Its inverse masses along x, y and z are -1.61, 5.21 and -4.80 per electron mass.
The relaxation and the bands in r²SCAN+rVV10 took 20711 s on 60 CPU cores (Intel(R) Xeon(R) Processor).
In our DFT code, on that code's own k-mesh, r²SCAN without rVV10 gives a gap of 1.26 eV and the hybrid with 12.5% exact exchange 1.75 eV. That share is 1/ε∞, with ε∞ = 8.02 from r²SCAN's linear response for F1-1, since this one's own ε∞ wasn't calculated. Adding the shift gives 1.71 eV.

S58, an ordered state, has 60 atoms in the cell that was calculated.
Relaxed:
Pm; a 11.130, b 4.061, c 40.819, α 90.0, β 97.1, γ 90.0
Cs 1b 0.903 0.500 0.121
Cs 1a 0.076 0.000 0.211
Cs 1b 0.354 0.500 0.304
Cs 1a 0.623 0.000 0.028
Cs 1b 0.985 0.500 0.457
Cs 1a 0.148 0.000 0.550
Cs 1b 0.402 0.500 0.629
Cs 1a 0.698 0.000 0.364
Cs 1b 0.835 0.500 0.791
Cs 1a 0.012 0.000 0.878
Cs 1b 0.278 0.500 0.967
Cs 1a 0.681 0.000 0.699
Al 1a 0.008 0.000 0.025
Al 1b 0.965 0.500 0.308
Al 1b 0.504 0.500 0.110
Al 1a 0.472 0.000 0.221
Al 1b 0.021 0.500 0.654
Al 1b 0.586 0.500 0.445
Al 1a 0.547 0.000 0.555
Al 1a 0.339 0.000 0.406
Al 1a 0.058 0.000 0.734
Al 1b 0.892 0.500 0.974
Al 1b 0.447 0.500 0.773
Al 1a 0.405 0.000 0.884
Sn 1a 0.650 0.000 0.182
Sn 1b 0.326 0.500 0.149
Sn 1a 0.226 0.000 0.065
Sn 1b 0.749 0.500 0.267
Sn 1a 0.121 0.000 0.364
Sn 1a 0.730 0.000 0.518
Sn 1b 0.403 0.500 0.482
Sn 1b 0.822 0.500 0.604
Sn 1a 0.592 0.000 0.849
Sn 1b 0.250 0.500 0.807
Sn 1a 0.257 0.000 0.704
Sn 1b 0.675 0.500 0.933
As 1a 0.633 0.000 0.117
As 1b 0.343 0.500 0.215
As 1b 0.891 0.500 0.035
As 1a 0.083 0.000 0.297
As 1b 0.375 0.500 0.057
As 1a 0.601 0.000 0.275
As 1a 0.180 0.000 0.129
As 1b 0.796 0.500 0.203
As 1a 0.716 0.000 0.453
As 1b 0.417 0.500 0.547
As 1b 0.967 0.500 0.369
As 1a 0.141 0.000 0.642
As 1b 0.452 0.500 0.392
As 1a 0.668 0.000 0.610
As 1a 0.259 0.000 0.460
As 1b 0.874 0.500 0.541
As 1a 0.573 0.000 0.784
As 1b 0.279 0.500 0.873
As 1b 0.950 0.500 0.710
As 1a 0.010 0.000 0.964
As 1b 0.411 0.500 0.713
As 1a 0.523 0.000 0.939
As 1a 0.096 0.000 0.795
As 1b 0.736 0.500 0.871
Cs has 6 As at 3.38–4.00 Å; Al has 3 As at 2.46–2.51 Å; Sn has 3 As at 2.63–2.74 Å.
By those neighbours, the Cs polyhedra share edges with one another and form sheets; the Al polyhedra share corners and edges with one another and form chains; the Sn polyhedra share corners with one another and form chains. All the bonds between cations and anions together form a three-dimensional network.
Volume 30.51 Å³/atom. Energy +12.2 meV/atom above DFT's lowest, where the learned potential had +8.7 above its own lowest of these.
On the final k-mesh, 6×2×1, the largest force is 0.033 eV/Å.
The gap is 1.02 eV, and direct.
The valence top lies at k = (0.000, 0.500, 0.000) in the calculated cell's axes, and is, by the weights at the k-mesh's own edge, 66% As p, 16% Sn p, 6% Cs p and 3% Sn s. Its inverse masses along x, y and z are 3.30, 0.69 and 0.06 per electron mass.
The conduction bottom lies at k = (0.000, 0.500, 0.000) in the calculated cell's axes, and is, by the weights at the k-mesh's own edge, 31% Sn p, 26% As s, 11% As p, 7% Sn s and 5% Cs s. Its inverse masses along x, y and z are -0.19, 5.62 and -1.89 per electron mass.
The relaxation and the bands in r²SCAN+rVV10 took 22053 s on 60 CPU cores (Intel(R) Xeon(R) Processor).
In our DFT code, on that code's own k-mesh, r²SCAN without rVV10 gives a gap of 1.05 eV and the hybrid with 12.5% exact exchange 1.56 eV. That share is 1/ε∞, with ε∞ = 8.02 from r²SCAN's linear response for F1-1, since this one's own ε∞ wasn't calculated. Adding the shift gives 1.53 eV.

S63, an ordered state, has 20 atoms in the cell that was calculated.
Relaxed:
Cm; a 23.516, b 4.041, c 17.010, α 90.0, β 129.8, γ 90.0
Cs 2a 0.973 0.500 0.351
Cs 2a 0.527 0.000 0.666
Cs 2a 0.529 0.500 0.931
Cs 2a 0.950 0.500 0.097
Al 2a 0.260 0.000 0.081
Al 2a 0.238 0.500 0.929
Al 2a 0.156 0.500 0.330
Al 2a 0.340 0.000 0.672
Sn 2a 0.191 0.000 0.545
Sn 2a 0.304 0.500 0.458
Sn 2a 0.224 0.000 0.205
Sn 2a 0.276 0.500 0.804
As 2a 0.099 0.000 0.341
As 2a 0.395 0.500 0.660
As 2a 0.836 0.000 0.120
As 2a 0.663 0.500 0.892
As 2a 0.136 0.500 0.169
As 2a 0.362 0.000 0.834
As 2a 0.346 0.000 0.403
As 2a 0.152 0.500 0.605
Cs has 6 As at 3.54–3.87 Å; Al has 3 As at 2.46–2.50 Å; Sn has 3 As at 2.63–2.70 Å.
By those neighbours, the Cs polyhedra share edges and faces with one another and form sheets; the Al polyhedra share corners and edges with one another and form chains; the Sn polyhedra share corners with one another and form chains. All the bonds between cations and anions together form a three-dimensional network.
Volume 31.05 Å³/atom. Energy +13.4 meV/atom above DFT's lowest, where the learned potential had +10.3 above its own lowest of these.
On the final k-mesh, 6×2×2, the largest force is 0.013 eV/Å.
The gap is 1.15 eV, and direct.
The valence top lies at Y_2, and is, by the weights at the k-mesh's own edge, 65% As p, 20% Sn p, 3% Al p and 3% Sn s. Its inverse masses along x, y and z are 0.23, 2.90 and 2.59 per electron mass.
The conduction bottom lies at Y_2, and is, by the weights at the k-mesh's own edge, 27% Sn p, 27% As s, 10% As p, 8% Sn s and 7% Cs s. Its inverse masses along x, y and z are 5.16, 2.32 and 3.75 per electron mass.
The relaxation and the bands in r²SCAN+rVV10 took 2748 s on 16 CPU cores (AMD EPYC).
In our DFT code, on that code's own k-mesh, r²SCAN without rVV10 gives a gap of 1.19 eV and the hybrid with 12.5% exact exchange 1.69 eV. That share is 1/ε∞, with ε∞ = 8.02 from r²SCAN's linear response for F1-1, since this one's own ε∞ wasn't calculated. Adding the shift gives 1.65 eV.
